# Adsorption of small molecules: Mn2Si3S9O, polymorph S473

The nominal charges in Mn2Si3S9O are Mn +4, Si +4, S -2 and O -2.

## Set-up

The slabs are cut from polymorph S473, as DFT relaxed it. Its indices are those of the surface energies.

The adsorption energy is E = E_both − E_slab − E_molecule, which is negative where the molecule binds. It bears on how the crystal takes to air, and on its use as a sensor or a catalyst.

The face is (0 0 −1), on its best cut. It is the upper side of the (001) slab, whose other side differs and isn't searched. It is in a slab of 90 atoms whose surface cell is 6.71 by 14.73 Å at 83.5°, with one molecule in it. The sites are searched in PET-MAD, an open machine-learned potential trained on r²SCAN, with the D3 dispersion correction added. D3 alone treats Mn as Cu. In each try the molecule is turned at random, lowered at a random place until it touches, and relaxed together with 14 of the slab's atoms. Those over 4 Å under the top are held. So are the magnetic atoms and their nearest neighbours, out to 1.15 times each one's shortest distance, where PET-OMat had relaxed them, since PET-MAD has no spin. Any binding to them is therefore unsure, in either direction. Water is also started split, as OH and H. A molecule counts as split if its own bonds have changed. After each try the molecule is taken away and the face relaxed again. If that lies over 0.05 eV under the clean face, the molecule has also set off a change of the face, and E_slab is the changed face's energy. A try doesn't count if it gains over 6 eV, if it only swaps an H with the slab, or if the molecule or a piece of it ends over 4.5 Å from the slab.

## The search

PET-MAD returned −565.0580 eV for the clean slab, and the following for the molecules alone.

| Molecule | Energy (eV) | Bonds (Å) |
| --- | --- | --- |
| H₂O | −15.3019 | O–H 0.96, O–H 0.96 |
| CO₂ | −24.7570 | C–O 1.16, C–O 1.16 |
| CO | −16.0395 | O–C 1.13 |
| NH₃ | −20.7768 | N–H 1.01, N–H 1.01, N–H 1.01 |

### H₂O

The contacts are the shortest distance from each of the molecule's elements to the slab, and name the molecule's atom first. The height is its mean above the face's outermost atom.

| Started | Ended | Energy (eV) | E_slab (eV) | Adsorption energy (eV) | Its bonds (Å) | Closest contacts (Å) | Height (Å) | Face's largest move (Å) | Counts |
| --- | --- | --- | --- | --- | --- | --- | --- | --- | --- |
| whole | whole | −580.5631 | −565.0580 | −0.203 | O–H 0.96, O–H 0.96 | H–S 2.61, O–S 3.32 | 1.14 | 0.02 | yes |
| whole | whole | −580.5364 | −565.0580 | −0.176 | O–H 0.96, O–H 0.96 | H–S 2.91, O–S 3.30 | 1.32 | 0.02 | yes |
| whole | whole | −580.5322 | −565.0580 | −0.172 | O–H 0.96, O–H 0.96 | H–S 2.48, O–S 3.41 | 1.52 | 0.03 | yes |
| whole | whole | −580.5265 | −565.0580 | −0.167 | O–H 0.96, O–H 0.96 | H–S 2.91, O–S 3.08 | 1.70 | 0.06 | yes |
| whole | whole | −580.5236 | −565.0580 | −0.164 | O–H 0.96, O–H 0.96 | H–S 2.44, O–S 3.27 | 2.09 | 0.02 | yes |
| whole | whole | −580.5136 | −565.0580 | −0.154 | O–H 0.96, O–H 0.96 | H–S 2.90, O–S 3.41 | 1.52 | 0.01 | yes |
| whole | whole | −580.5093 | −565.0580 | −0.149 | O–H 0.96, O–H 0.96 | H–S 2.63, O–S 3.35 | 1.20 | 0.01 | yes |
| whole | whole | −580.4978 | −565.0580 | −0.138 | O–H 0.96, O–H 0.96 | H–S 2.72, O–S 3.47 | 1.55 | 0.02 | yes |
| whole | whole | −580.4513 | −565.0580 | −0.091 | O–H 0.96, O–H 0.96 | H–S 2.94, O–S 3.47 | 2.00 | 0.02 | yes |
| whole | whole | −580.4454 | −565.0580 | −0.085 | O–H 0.96, O–H 0.96 | H–S 2.80, O–S 3.65 | 3.19 | 0.02 | yes |
| whole | whole | −580.4368 | −565.0580 | −0.077 | O–H 0.96, O–H 0.96 | H–S 2.80, O–S 3.69 | 3.05 | 0.02 | yes |
| whole | whole | −580.4327 | −565.0580 | −0.073 | O–H 0.96, O–H 0.96 | H–S 3.01, O–S 3.59 | 3.12 | 0.02 | yes |
| whole | whole | −580.4228 | −565.0580 | −0.063 | O–H 0.96, O–H 0.96 | H–S 2.78, O–S 3.50 | 2.91 | 0.03 | yes |
| whole | whole | −580.4176 | −565.0580 | −0.058 | O–H 0.96, O–H 0.96 | H–S 3.01, O–S 3.62 | 3.10 | 0.04 | yes |
| split | split | −578.9480 | −565.0580 | 1.412 | O–H 0.98 | H–S 1.39, O–S 1.64 | −0.32 | 0.05 | yes |
| split | split | −578.4576 | −565.0580 | 1.902 | O–H 1.01 | H–S 1.36, O–S 1.61 | 0.03 | 0.07 | yes |
| split | split | −578.3110 | −565.0580 | 2.049 | O–H 1.02 | H–S 1.36, O–S 1.61 | 0.04 | 0.06 | yes |
| split | split | −578.2632 | −565.0580 | 2.097 | O–H 0.96 | H–S 1.43, O–Si 1.72 | −1.02 | 0.90 | yes |
| split | split | −578.2252 | −565.0580 | 2.135 | O–H 0.97 | H–S 1.36, O–S 1.68 | 0.69 | 0.13 | yes |
| split | split | −578.0355 | −565.0580 | 2.324 | O–H 0.97 | H–Si 1.47, O–S 1.69 | 0.36 | 1.23 | yes |
| split | split | −577.9506 | −565.0580 | 2.409 | O–H 0.97 | H–S 1.36, O–S 1.70 | 0.33 | 0.07 | yes |
| split | split | −577.9348 | −565.0580 | 2.425 | O–H 0.97 | H–Mn 1.65, O–S 1.73 | 0.57 | 0.26 | yes |
| split | split | −577.9335 | −565.0580 | 2.426 | O–H 0.97 | H–Mn 1.66, O–S 1.74 | 0.57 | 0.25 | yes |
| split | split | −577.9326 | −565.0580 | 2.427 | O–H 0.97 | H–S 1.59, O–S 1.67 | −0.16 | 0.10 | yes |
| split | split | −577.3733 | −565.0580 | 2.987 | O–H 0.97 | H–S 1.34, O–S 1.88 | 1.14 | 0.14 | yes |
| split | split | −577.3728 | −565.0580 | 2.987 | O–H 0.98 | H–Si 1.50, O–S 1.66 | 0.87 | 0.88 | yes |
| split | split | −577.2130 | −565.0580 | 3.147 | O–H 1.02 | H–S 1.39, O–S 2.30 | 1.55 | 0.26 | yes, though still falling |
| split | split | −576.7545 | −565.0580 | 3.606 | O–H 0.99 | H–Si 1.50, O–S 1.63 | 0.01 | 0.62 | yes |

### CO₂

| Started | Ended | Energy (eV) | E_slab (eV) | Adsorption energy (eV) | Its bonds (Å) | Closest contacts (Å) | Height (Å) | Face's largest move (Å) | Counts |
| --- | --- | --- | --- | --- | --- | --- | --- | --- | --- |
| whole | whole | −590.1752 | −565.0580 | −0.360 | C–O 1.16, C–O 1.16 | O–S 3.34, C–S 3.40 | 1.91 | 0.05 | yes |
| whole | whole | −590.1561 | −565.0580 | −0.341 | C–O 1.16, C–O 1.16 | C–S 3.47, O–S 3.63 | 1.79 | 0.03 | yes |
| whole | whole | −590.1489 | −565.0580 | −0.334 | C–O 1.16, C–O 1.16 | O–S 3.36, C–S 3.63 | 1.92 | 0.02 | yes |
| whole | whole | −590.1409 | −565.0580 | −0.326 | C–O 1.16, C–O 1.16 | O–S 3.31, C–S 3.79 | 1.86 | 0.04 | yes |
| whole | whole | −590.1320 | −565.0580 | −0.317 | C–O 1.16, C–O 1.16 | O–S 3.39, C–S 3.73 | 1.79 | 0.02 | yes |
| whole | whole | −590.1233 | −565.0580 | −0.308 | C–O 1.16, C–O 1.16 | C–S 3.51, O–S 3.60 | 3.21 | 0.03 | yes |
| whole | whole | −590.1102 | −565.0580 | −0.295 | C–O 1.16, C–O 1.16 | C–S 3.38, O–S 3.49 | 2.13 | 0.02 | yes |
| whole | whole | −590.1102 | −565.0580 | −0.295 | C–O 1.16, C–O 1.16 | O–S 3.44, C–S 3.59 | 2.25 | 0.01 | yes |
| whole | whole | −590.1010 | −565.0580 | −0.286 | C–O 1.16, C–O 1.16 | O–S 3.33, C–S 3.53 | 2.03 | 0.02 | yes |
| whole | whole | −590.0913 | −565.0580 | −0.276 | C–O 1.16, C–O 1.16 | O–S 3.67, C–S 3.97 | 3.89 | 0.02 | yes |
| whole | whole | −590.0861 | −565.0580 | −0.271 | C–O 1.16, C–O 1.16 | O–S 3.46, C–S 3.99 | 3.86 | 0.01 | yes |
| whole | whole | −590.0806 | −565.0580 | −0.266 | C–O 1.16, C–O 1.16 | O–S 3.50, C–S 3.61 | 3.29 | 0.01 | yes |
| whole | whole | −590.0781 | −565.0580 | −0.263 | C–O 1.16, C–O 1.16 | C–S 3.41, O–S 3.41 | 3.35 | 0.01 | yes |
| whole | whole | −590.0538 | −565.0580 | −0.239 | C–O 1.16, C–O 1.16 | O–S 3.49, C–S 3.96 | 3.26 | 0.02 | yes |

### CO

| Started | Ended | Energy (eV) | E_slab (eV) | Adsorption energy (eV) | Its bonds (Å) | Closest contacts (Å) | Height (Å) | Face's largest move (Å) | Counts |
| --- | --- | --- | --- | --- | --- | --- | --- | --- | --- |
| whole | whole | −581.2277 | −565.0580 | −0.130 | O–C 1.13 | C–S 3.50, O–S 3.68 | 1.91 | 0.02 | yes |
| whole | whole | −581.2239 | −565.0580 | −0.126 | O–C 1.13 | O–S 3.55, C–S 3.58 | 2.05 | 0.01 | yes |
| whole | whole | −581.2159 | −565.0580 | −0.118 | O–C 1.13 | C–S 4.30, O–S 5.15 | 3.03 | 0.01 | yes |
| whole | whole | −581.2132 | −565.0580 | −0.116 | O–C 1.13 | O–S 3.74, C–S 3.78 | 1.99 | 0.02 | yes |
| whole | whole | −581.2094 | −565.0580 | −0.112 | O–C 1.13 | C–S 3.50, O–S 3.54 | 1.97 | 0.01 | yes |
| whole | whole | −581.2090 | −565.0580 | −0.112 | O–C 1.13 | C–S 3.87, O–S 4.32 | 2.66 | 0.02 | yes |
| whole | whole | −581.2065 | −565.0580 | −0.109 | O–C 1.13 | O–S 3.60, C–S 3.63 | 1.81 | 0.01 | yes |
| whole | whole | −581.1902 | −565.0580 | −0.093 | O–C 1.13 | O–S 3.55, C–S 3.60 | 2.31 | 0.02 | yes |
| whole | whole | −581.1895 | −565.0580 | −0.092 | O–C 1.13 | C–S 3.96, O–S 4.49 | 4.10 | 0.01 | yes |
| whole | whole | −581.1856 | −565.0580 | −0.088 | O–C 1.13 | C–S 3.76, O–S 3.80 | 3.37 | 0.02 | yes |
| whole | whole | −581.1830 | −565.0580 | −0.085 | O–C 1.13 | C–S 3.61, O–S 3.66 | 3.03 | 0.01 | yes |
| whole | whole | −581.1713 | −565.0580 | −0.074 | O–C 1.13 | C–S 3.78, O–S 3.99 | 3.69 | 0.01 | yes |
| whole | whole | −581.1680 | −565.0580 | −0.071 | O–C 1.13 | C–S 3.52, O–S 3.54 | 3.39 | 0.01 | yes |
| whole | whole | −581.1633 | −565.0580 | −0.066 | O–C 1.13 | C–S 3.64, O–S 3.73 | 2.93 | 0.01 | yes |

### NH₃

| Started | Ended | Energy (eV) | E_slab (eV) | Adsorption energy (eV) | Its bonds (Å) | Closest contacts (Å) | Height (Å) | Face's largest move (Å) | Counts |
| --- | --- | --- | --- | --- | --- | --- | --- | --- | --- |
| whole | whole | −586.0403 | −565.0580 | −0.205 | N–H 1.01, N–H 1.01, N–H 1.01 | H–S 2.72, N–S 3.61 | 1.58 | 0.02 | yes |
| whole | whole | −586.0198 | −565.0580 | −0.185 | N–H 1.01, N–H 1.01, N–H 1.01 | H–S 3.07, N–S 3.24 | 1.87 | 0.01 | yes |
| whole | whole | −586.0072 | −565.0580 | −0.172 | N–H 1.01, N–H 1.01, N–H 1.01 | H–S 2.74, N–S 3.53 | 1.99 | 0.02 | yes |
| whole | whole | −586.0043 | −565.0580 | −0.169 | N–H 1.01, N–H 1.01, N–H 1.01 | H–S 3.17, N–S 3.23 | 2.58 | 0.02 | yes |
| whole | whole | −586.0035 | −565.0580 | −0.169 | N–H 1.01, N–H 1.01, N–H 1.01 | H–S 3.02, N–S 3.73 | 1.84 | 0.02 | yes |
| whole | whole | −585.9941 | −565.0580 | −0.159 | N–H 1.01, N–H 1.01, N–H 1.01 | H–S 2.73, N–S 3.54 | 1.84 | 0.01 | yes |
| whole | whole | −585.9839 | −565.0580 | −0.149 | N–H 1.01, N–H 1.01, N–H 1.01 | H–S 2.94, N–S 3.33 | 2.12 | 0.02 | yes |
| whole | whole | −585.9773 | −565.0580 | −0.143 | N–H 1.01, N–H 1.01, N–H 1.01 | H–S 3.11, N–S 3.22 | 2.82 | 0.02 | yes |
| whole | whole | −585.9697 | −565.0580 | −0.135 | N–H 1.01, N–H 1.01, N–H 1.01 | H–S 3.00, N–S 3.84 | 1.62 | 0.01 | yes |
| whole | whole | −585.9600 | −565.0580 | −0.125 | N–H 1.01, N–H 1.01, N–H 1.01 | H–S 3.01, N–S 3.66 | 1.94 | 0.05 | yes |
| whole | whole | −585.9266 | −565.0580 | −0.092 | N–H 1.01, N–H 1.01, N–H 1.01 | H–S 3.14, N–S 3.40 | 3.18 | 0.03 | yes |
| whole | whole | −585.9217 | −565.0580 | −0.087 | N–H 1.01, N–H 1.01, N–H 1.01 | H–S 3.03, N–S 3.46 | 3.24 | 0.04 | yes |
| whole | whole | −585.9148 | −565.0580 | −0.080 | N–H 1.01, N–H 1.01, N–H 1.01 | H–S 3.02, N–S 3.63 | 3.61 | 0.02 | yes |
| whole | whole | −585.8929 | −565.0580 | −0.058 | N–H 1.01, N–H 1.01, N–H 1.01 | H–S 2.79, N–S 3.79 | 3.58 | 0.03 | yes |

For the most strongly bound try, CO₂, E = −590.1752 − (−565.0580) − (−24.7570) = −0.360 eV. The whole search took 5 minutes on a machine with 60 CPU cores.

## Result

| Molecule | PET-MAD (eV) | Closest contacts (Å) |
| --- | --- | --- |
| CO₂ | −0.36 | O–S 3.34, C–S 3.40 |
| NH₃ | −0.21 | H–S 2.72, N–S 3.61 |
| H₂O | −0.20 | H–S 2.61, O–S 3.32 |
| CO | −0.13 | C–S 3.50, O–S 3.68 |
| H₂O, split | 1.41 | H–S 1.39, O–S 1.64 |

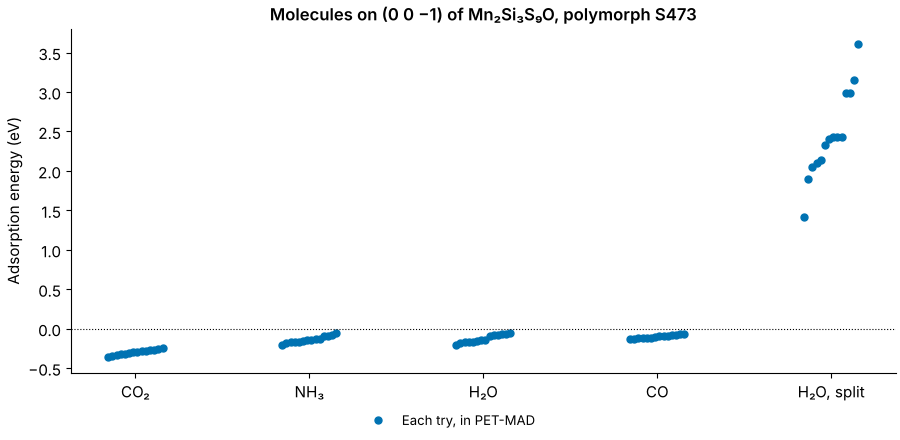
The adsorption energy at the end of each try that counts. Below zero the molecule is bound.

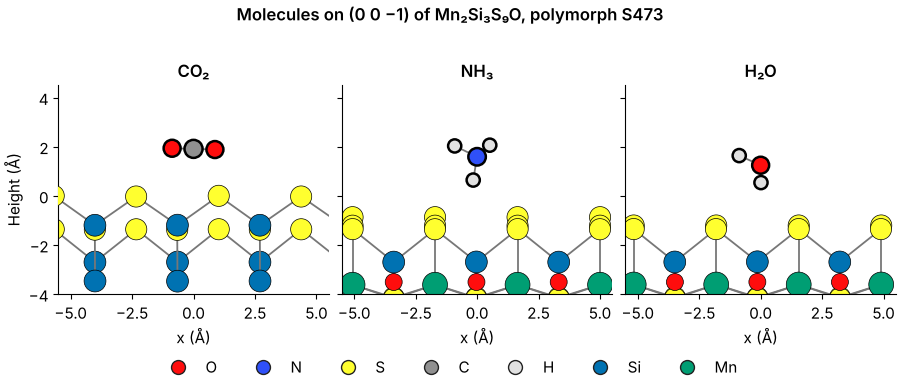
The geometries of the most strongly bound molecules in PET-MAD, seen along y, with a slice of the slab 7.2 Å deep. The molecule's atoms have heavy outlines and are drawn in front, and heights are from the face's outermost atom, which can lie outside the slice.

## Limits

These are static energies at 0 K for one molecule in each cell, with no zero-point energy or entropy. No barrier to splitting was calculated, and a search from random starts can miss the lowest site. Molecules with a spin, such as O₂, were left out, as PET-MAD has none. CO₂ was only started straight, and its lowest try stayed nearly so. Bent and bonded to the face, it might bind far more strongly. No try has a value in DFT, so these have no error bar.

## Warnings and later runs

These are from the report's output for this calculation, and apply here too.

PET-MAD usually overbinds CO₂. On other faces, DFT bound it more weakly in 95% of 257 checks, by a median of 0.15 eV, or 28%.
